# Fermi surface and conduction: SiMo3H22, polymorph S41

The bands are VASP's, in r²SCAN, with a Hubbard U where the polymorph has one.

The nominal charges in SiMo3H22 are Si +4, Mo +6 and H -1.

## Fermi surface and conduction of SiMo3H22 (S41)

The values are those of state S41, which stands for the polymorph.

The cell, in Å, is the one relaxed in r²SCAN+rVV10, with 52 atoms. Tensors are in its Cartesian frame.

```
    4.0611     0.0002    -0.0001
   -0.0006     4.0614     0.0007
   -1.9644    -1.7639    39.5779
```

The density was found in r²SCAN without spin polarisation or U, in VASP, with plane waves to 500 eV on an 8×8×2 mesh. The levels were then calculated on a 16×16×4 mesh, at 516 distinct points, and BoltzTraP2's Fourier series carried them to a 125×125×15 one. All that took 8564 s on 16 CPUs (Intel Xeon). These are the levels of the 8 bands that come nearest to the Fermi level, in eV from VASP's value of it, at the 120 points where one is nearest.

| k | Band 64 | Band 65 | Band 66 | Band 67 | Band 68 | Band 69 | Band 70 | Band 71 |
| --- | --- | --- | --- | --- | --- | --- | --- | --- |
| (0.25, 0.188, 0) | −1.106 | −0.768 | −0.412 | −0.249 | 0.000 | 0.003 | 1.119 | 1.297 |
| (0.188, 0.25, 0) | −1.106 | −0.768 | −0.412 | −0.249 | 0.000 | 0.003 | 1.119 | 1.296 |
| (0.25, 0.188, 0.25) | −1.106 | −0.768 | −0.412 | −0.249 | 0.000 | 0.003 | 1.119 | 1.297 |
| (0.188, 0.25, 0.25) | −1.106 | −0.768 | −0.412 | −0.249 | 0.000 | 0.003 | 1.119 | 1.296 |
| (−0.188, −0.25, 0.25) | −1.106 | −0.768 | −0.412 | −0.249 | 0.000 | 0.003 | 1.119 | 1.296 |
| (−0.25, −0.188, 0.25) | −1.106 | −0.768 | −0.412 | −0.249 | 0.000 | 0.003 | 1.119 | 1.297 |
| (0.25, 0.188, 0.5) | −1.106 | −0.768 | −0.412 | −0.249 | 0.000 | 0.003 | 1.119 | 1.297 |
| (0.188, 0.25, 0.5) | −1.106 | −0.768 | −0.412 | −0.249 | 0.000 | 0.003 | 1.119 | 1.296 |
| (0.375, 0, 0) | −0.890 | −0.888 | −0.753 | −0.604 | −0.029 | −0.001 | 0.789 | 0.851 |
| (−0.25, 0.188, 0) | −1.106 | −0.768 | −0.411 | −0.249 | 0.001 | 0.004 | 1.120 | 1.297 |
| (−0.188, 0.25, 0) | −1.105 | −0.768 | −0.412 | −0.249 | 0.001 | 0.004 | 1.120 | 1.297 |
| (0.375, 0, 0.25) | −0.890 | −0.888 | −0.753 | −0.604 | −0.029 | −0.001 | 0.789 | 0.851 |
| (−0.375, 0, 0.25) | −0.890 | −0.888 | −0.753 | −0.603 | −0.029 | −0.001 | 0.789 | 0.851 |
| (−0.25, 0.188, 0.25) | −1.106 | −0.768 | −0.411 | −0.249 | 0.001 | 0.004 | 1.120 | 1.297 |
| (−0.188, 0.25, 0.25) | −1.105 | −0.768 | −0.412 | −0.249 | 0.001 | 0.004 | 1.120 | 1.297 |
| (0.188, −0.25, 0.25) | −1.105 | −0.768 | −0.412 | −0.249 | 0.001 | 0.004 | 1.120 | 1.297 |
| (0.25, −0.188, 0.25) | −1.106 | −0.768 | −0.411 | −0.249 | 0.001 | 0.004 | 1.120 | 1.297 |
| (0.375, 0, 0.5) | −0.890 | −0.888 | −0.753 | −0.603 | −0.029 | −0.001 | 0.789 | 0.851 |
| (−0.25, 0.188, 0.5) | −1.106 | −0.768 | −0.411 | −0.249 | 0.001 | 0.004 | 1.120 | 1.297 |
| (−0.188, 0.25, 0.5) | −1.105 | −0.768 | −0.412 | −0.249 | 0.001 | 0.004 | 1.120 | 1.297 |
| (0, 0.375, 0) | −0.892 | −0.886 | −0.751 | −0.604 | −0.031 | −0.003 | 0.790 | 0.851 |
| (0, 0.375, 0.25) | −0.892 | −0.886 | −0.751 | −0.604 | −0.031 | −0.003 | 0.790 | 0.851 |
| (0, −0.375, 0.25) | −0.892 | −0.886 | −0.751 | −0.604 | −0.031 | −0.003 | 0.790 | 0.851 |
| (0, 0.375, 0.5) | −0.892 | −0.886 | −0.751 | −0.604 | −0.031 | −0.003 | 0.790 | 0.851 |
| (0.312, 0.125, 0) | −1.030 | −0.790 | −0.664 | −0.469 | 0.020 | 0.051 | 0.997 | 1.000 |
| (0.125, 0.312, 0) | −1.029 | −0.789 | −0.666 | −0.470 | 0.020 | 0.050 | 0.997 | 0.999 |
| (−0.125, 0.312, 0) | −1.030 | −0.789 | −0.666 | −0.469 | 0.020 | 0.050 | 0.997 | 1.000 |
| (0.312, 0.125, 0.25) | −1.030 | −0.790 | −0.664 | −0.469 | 0.020 | 0.051 | 0.997 | 1.000 |
| (0.125, 0.312, 0.25) | −1.029 | −0.789 | −0.666 | −0.470 | 0.020 | 0.050 | 0.997 | 0.999 |
| (−0.125, 0.312, 0.25) | −1.030 | −0.789 | −0.666 | −0.469 | 0.020 | 0.050 | 0.997 | 1.000 |
| (0.125, −0.312, 0.25) | −1.030 | −0.789 | −0.666 | −0.469 | 0.020 | 0.050 | 0.997 | 1.000 |
| (−0.125, −0.312, 0.25) | −1.029 | −0.789 | −0.666 | −0.470 | 0.020 | 0.050 | 0.997 | 0.999 |
| (−0.312, −0.125, 0.25) | −1.030 | −0.790 | −0.664 | −0.469 | 0.020 | 0.051 | 0.997 | 1.000 |
| (0.312, 0.125, 0.5) | −1.030 | −0.790 | −0.664 | −0.469 | 0.020 | 0.051 | 0.997 | 1.000 |
| (0.125, 0.312, 0.5) | −1.029 | −0.789 | −0.666 | −0.470 | 0.020 | 0.050 | 0.997 | 0.999 |
| (−0.125, 0.312, 0.5) | −1.030 | −0.789 | −0.666 | −0.469 | 0.020 | 0.050 | 0.997 | 1.000 |
| (0.062, 0.125, 0) | −0.641 | −0.320 | 0.021 | 0.841 | 0.886 | 1.042 | 1.352 | 1.855 |
| (−0.312, 0.125, 0) | −1.031 | −0.790 | −0.664 | −0.469 | 0.021 | 0.051 | 0.997 | 1.000 |
| (0.062, 0.125, 0.25) | −0.641 | −0.320 | 0.021 | 0.841 | 0.886 | 1.042 | 1.352 | 1.855 |
| (−0.312, 0.125, 0.25) | −1.031 | −0.790 | −0.664 | −0.469 | 0.021 | 0.051 | 0.997 | 1.000 |
| (0.312, −0.125, 0.25) | −1.031 | −0.790 | −0.664 | −0.469 | 0.021 | 0.051 | 0.997 | 1.000 |
| (−0.062, −0.125, 0.25) | −0.641 | −0.320 | 0.021 | 0.841 | 0.886 | 1.042 | 1.352 | 1.855 |
| (0.062, 0.125, 0.5) | −0.641 | −0.320 | 0.021 | 0.841 | 0.886 | 1.042 | 1.352 | 1.855 |
| (−0.312, 0.125, 0.5) | −1.031 | −0.790 | −0.664 | −0.469 | 0.021 | 0.051 | 0.997 | 1.001 |
| (0.125, 0.062, 0) | −0.641 | −0.320 | 0.022 | 0.841 | 0.885 | 1.043 | 1.353 | 1.854 |
| (0.125, 0.062, 0.25) | −0.641 | −0.320 | 0.022 | 0.842 | 0.885 | 1.043 | 1.353 | 1.854 |
| (−0.125, −0.062, 0.25) | −0.641 | −0.320 | 0.022 | 0.841 | 0.885 | 1.043 | 1.353 | 1.854 |
| (0.125, 0.062, 0.5) | −0.641 | −0.320 | 0.022 | 0.841 | 0.885 | 1.043 | 1.353 | 1.854 |
| (−0.125, 0.062, 0) | −0.640 | −0.320 | 0.023 | 0.842 | 0.884 | 1.045 | 1.352 | 1.854 |
| (−0.062, 0.125, 0) | −0.640 | −0.320 | 0.023 | 0.842 | 0.884 | 1.044 | 1.352 | 1.854 |
| (−0.125, 0.062, 0.25) | −0.640 | −0.320 | 0.023 | 0.842 | 0.884 | 1.045 | 1.352 | 1.854 |
| (−0.062, 0.125, 0.25) | −0.640 | −0.320 | 0.023 | 0.842 | 0.884 | 1.044 | 1.352 | 1.854 |
| (0.062, −0.125, 0.25) | −0.640 | −0.320 | 0.023 | 0.842 | 0.884 | 1.044 | 1.352 | 1.854 |
| (0.125, −0.062, 0.25) | −0.640 | −0.320 | 0.023 | 0.842 | 0.884 | 1.045 | 1.352 | 1.854 |
| (−0.125, 0.062, 0.5) | −0.640 | −0.320 | 0.023 | 0.842 | 0.884 | 1.045 | 1.352 | 1.854 |
| (−0.062, 0.125, 0.5) | −0.640 | −0.320 | 0.023 | 0.842 | 0.884 | 1.044 | 1.352 | 1.854 |
| (0, 0, 0) | −0.671 | 0.031 | 0.363 | 1.144 | 1.145 | 1.239 | 1.250 | 1.731 |
| (0, 0, 0.25) | −0.671 | 0.031 | 0.363 | 1.144 | 1.145 | 1.239 | 1.250 | 1.731 |
| (0, 0, 0.5) | −0.671 | 0.031 | 0.363 | 1.144 | 1.145 | 1.239 | 1.250 | 1.731 |
| (0.062, 0, 0) | −0.672 | −0.039 | 0.268 | 1.132 | 1.153 | 1.161 | 1.216 | 1.769 |
| (0, 0.062, 0) | −0.671 | −0.039 | 0.268 | 1.132 | 1.152 | 1.162 | 1.215 | 1.770 |
| (0.062, 0, 0.25) | −0.672 | −0.039 | 0.268 | 1.132 | 1.153 | 1.161 | 1.216 | 1.769 |
| (−0.062, 0, 0.25) | −0.672 | −0.039 | 0.268 | 1.132 | 1.153 | 1.161 | 1.216 | 1.769 |
| (0, 0.062, 0.25) | −0.671 | −0.039 | 0.268 | 1.132 | 1.153 | 1.162 | 1.215 | 1.770 |
| (0, −0.062, 0.25) | −0.671 | −0.039 | 0.268 | 1.132 | 1.153 | 1.162 | 1.215 | 1.770 |
| (0.062, 0, 0.5) | −0.672 | −0.039 | 0.268 | 1.132 | 1.153 | 1.161 | 1.216 | 1.769 |
| (0, 0.062, 0.5) | −0.671 | −0.039 | 0.268 | 1.132 | 1.153 | 1.162 | 1.215 | 1.770 |
| (0.25, 0.062, 0) | −1.139 | −0.550 | −0.454 | 0.042 | 0.460 | 0.588 | 1.078 | 1.393 |
| (−0.25, 0.062, 0) | −1.139 | −0.550 | −0.454 | 0.042 | 0.461 | 0.589 | 1.078 | 1.393 |
| (−0.062, 0.25, 0) | −1.137 | −0.549 | −0.456 | 0.042 | 0.460 | 0.588 | 1.078 | 1.391 |
| (0.25, 0.062, 0.25) | −1.139 | −0.550 | −0.454 | 0.042 | 0.460 | 0.588 | 1.078 | 1.393 |
| (−0.25, 0.062, 0.25) | −1.139 | −0.550 | −0.454 | 0.042 | 0.461 | 0.589 | 1.078 | 1.393 |
| (−0.062, 0.25, 0.25) | −1.137 | −0.549 | −0.456 | 0.042 | 0.460 | 0.588 | 1.078 | 1.391 |
| (0.062, −0.25, 0.25) | −1.137 | −0.549 | −0.456 | 0.042 | 0.460 | 0.588 | 1.078 | 1.391 |
| (0.25, −0.062, 0.25) | −1.139 | −0.550 | −0.454 | 0.042 | 0.461 | 0.589 | 1.078 | 1.393 |
| (−0.25, −0.062, 0.25) | −1.139 | −0.550 | −0.454 | 0.042 | 0.460 | 0.588 | 1.078 | 1.393 |
| (0.25, 0.062, 0.5) | −1.139 | −0.550 | −0.454 | 0.042 | 0.460 | 0.588 | 1.078 | 1.393 |
| (−0.25, 0.062, 0.5) | −1.139 | −0.550 | −0.454 | 0.042 | 0.461 | 0.589 | 1.078 | 1.393 |
| (−0.062, 0.25, 0.5) | −1.137 | −0.549 | −0.456 | 0.042 | 0.460 | 0.588 | 1.078 | 1.391 |
| (0.062, 0.25, 0) | −1.137 | −0.550 | −0.457 | 0.043 | 0.459 | 0.587 | 1.079 | 1.391 |
| (0.062, 0.25, 0.25) | −1.137 | −0.550 | −0.457 | 0.043 | 0.459 | 0.587 | 1.079 | 1.391 |
| (−0.062, −0.25, 0.25) | −1.137 | −0.550 | −0.457 | 0.043 | 0.459 | 0.587 | 1.079 | 1.391 |
| (0.062, 0.25, 0.5) | −1.137 | −0.550 | −0.457 | 0.043 | 0.459 | 0.587 | 1.079 | 1.391 |
| (−0.375, 0.062, 0) | −0.913 | −0.891 | −0.870 | −0.604 | −0.071 | −0.052 | 0.750 | 0.828 |
| (−0.375, 0.062, 0.25) | −0.913 | −0.891 | −0.870 | −0.604 | −0.071 | −0.052 | 0.750 | 0.828 |
| (0.375, −0.062, 0.25) | −0.913 | −0.891 | −0.870 | −0.604 | −0.071 | −0.052 | 0.750 | 0.828 |
| (−0.375, 0.062, 0.5) | −0.913 | −0.891 | −0.870 | −0.604 | −0.071 | −0.052 | 0.750 | 0.828 |
| (0.375, 0.062, 0) | −0.912 | −0.891 | −0.869 | −0.605 | −0.071 | −0.053 | 0.749 | 0.828 |
| (0.062, 0.375, 0) | −0.911 | −0.892 | −0.868 | −0.605 | −0.072 | −0.053 | 0.750 | 0.827 |
| (−0.062, 0.375, 0) | −0.912 | −0.892 | −0.868 | −0.605 | −0.072 | −0.053 | 0.750 | 0.828 |
| (0.375, 0.062, 0.25) | −0.912 | −0.891 | −0.869 | −0.605 | −0.071 | −0.053 | 0.749 | 0.828 |
| (0.062, 0.375, 0.25) | −0.911 | −0.892 | −0.868 | −0.605 | −0.072 | −0.053 | 0.750 | 0.827 |
| (−0.062, 0.375, 0.25) | −0.912 | −0.892 | −0.868 | −0.605 | −0.072 | −0.053 | 0.750 | 0.828 |
| (0.062, −0.375, 0.25) | −0.912 | −0.892 | −0.868 | −0.605 | −0.072 | −0.053 | 0.750 | 0.828 |
| (−0.062, −0.375, 0.25) | −0.911 | −0.892 | −0.868 | −0.605 | −0.072 | −0.053 | 0.750 | 0.827 |
| (−0.375, −0.062, 0.25) | −0.912 | −0.891 | −0.869 | −0.605 | −0.071 | −0.053 | 0.749 | 0.828 |
| (0.375, 0.062, 0.5) | −0.912 | −0.891 | −0.869 | −0.605 | −0.071 | −0.053 | 0.749 | 0.828 |
| (0.062, 0.375, 0.5) | −0.911 | −0.892 | −0.868 | −0.605 | −0.072 | −0.053 | 0.750 | 0.827 |
| (−0.062, 0.375, 0.5) | −0.912 | −0.892 | −0.868 | −0.605 | −0.072 | −0.053 | 0.750 | 0.828 |
| (0, 0.125, 0) | −0.679 | −0.245 | 0.057 | 0.921 | 1.076 | 1.095 | 1.126 | 1.900 |
| (0, 0.125, 0.25) | −0.679 | −0.245 | 0.057 | 0.921 | 1.076 | 1.095 | 1.126 | 1.900 |
| (0, −0.125, 0.25) | −0.679 | −0.245 | 0.057 | 0.921 | 1.076 | 1.095 | 1.126 | 1.900 |
| (0, 0.125, 0.5) | −0.679 | −0.245 | 0.057 | 0.921 | 1.076 | 1.095 | 1.126 | 1.900 |
| (0.125, 0, 0) | −0.679 | −0.245 | 0.058 | 0.920 | 1.078 | 1.094 | 1.127 | 1.899 |
| (0.125, 0, 0.25) | −0.679 | −0.245 | 0.058 | 0.920 | 1.078 | 1.094 | 1.127 | 1.899 |
| (−0.125, 0, 0.25) | −0.679 | −0.245 | 0.058 | 0.920 | 1.078 | 1.094 | 1.127 | 1.899 |
| (0.125, 0, 0.5) | −0.679 | −0.245 | 0.058 | 0.920 | 1.078 | 1.095 | 1.127 | 1.899 |
| (0.188, 0.188, 0) | −1.021 | −0.604 | −0.293 | 0.069 | 0.205 | 0.290 | 1.341 | 1.524 |
| (−0.188, 0.188, 0) | −1.020 | −0.603 | −0.293 | 0.069 | 0.206 | 0.292 | 1.342 | 1.524 |
| (0.188, 0.188, 0.25) | −1.021 | −0.604 | −0.293 | 0.069 | 0.205 | 0.290 | 1.341 | 1.524 |
| (−0.188, 0.188, 0.25) | −1.020 | −0.603 | −0.293 | 0.069 | 0.206 | 0.292 | 1.342 | 1.524 |
| (0.188, −0.188, 0.25) | −1.020 | −0.603 | −0.293 | 0.069 | 0.206 | 0.292 | 1.342 | 1.524 |
| (−0.188, −0.188, 0.25) | −1.021 | −0.604 | −0.293 | 0.069 | 0.205 | 0.290 | 1.341 | 1.524 |
| (0.188, 0.188, 0.5) | −1.021 | −0.604 | −0.293 | 0.069 | 0.205 | 0.290 | 1.341 | 1.524 |
| (−0.188, 0.188, 0.5) | −1.020 | −0.603 | −0.293 | 0.069 | 0.206 | 0.292 | 1.342 | 1.524 |
| (−0.125, 0.125, 0) | −0.592 | −0.529 | −0.077 | 0.628 | 0.723 | 0.837 | 1.589 | 1.749 |
| (−0.125, 0.125, 0.25) | −0.592 | −0.529 | −0.077 | 0.628 | 0.723 | 0.837 | 1.589 | 1.749 |
| (0.125, −0.125, 0.25) | −0.592 | −0.529 | −0.077 | 0.628 | 0.723 | 0.837 | 1.589 | 1.749 |
| (−0.125, 0.125, 0.5) | −0.592 | −0.529 | −0.077 | 0.628 | 0.723 | 0.837 | 1.589 | 1.749 |
| (0.125, 0.125, 0) | −0.593 | −0.530 | −0.078 | 0.627 | 0.726 | 0.833 | 1.589 | 1.749 |

For the density VASP printed:

```
       N       E                     dE             d eps       ncg     rms          rms(c)
DAV:   1    -0.364344497568E+03   -0.36434E+03   -0.10175E+02 28776   0.444E+01    0.256E+01
DAV:   2    -0.429137373701E+03   -0.64793E+02   -0.32769E+02 31728   0.607E+01    0.418E+01
DAV:   3    -0.327760670519E+03    0.10138E+03   -0.10598E+02 29384   0.396E+01    0.114E+01
DAV:   4    -0.330306283622E+03   -0.25456E+01   -0.19983E+01 26752   0.127E+01    0.555E+00
DAV:   5    -0.330191359176E+03    0.11492E+00   -0.31407E+00 28912   0.669E+00    0.400E+00
DAV:   6    -0.330006084769E+03    0.18527E+00   -0.67948E-01 28600   0.447E+00    0.244E+00
DAV:   7    -0.329931763838E+03    0.74321E-01   -0.24536E-01 29240   0.248E+00    0.157E+00
DAV:   8    -0.329839830502E+03    0.91933E-01   -0.17898E-01 28360   0.250E+00    0.699E-01
DAV:   9    -0.329821805702E+03    0.18025E-01   -0.44064E-02 25200   0.861E-01    0.580E-01
DAV:  10    -0.329795618650E+03    0.26187E-01   -0.86957E-03 26536   0.494E-01    0.424E-01
DAV:  11    -0.329759114016E+03    0.36505E-01   -0.56893E-03 25656   0.471E-01    0.397E-01
DAV:  12    -0.329725058392E+03    0.34056E-01   -0.17929E-02 25160   0.621E-01    0.310E-01
DAV:  13    -0.329708661400E+03    0.16397E-01   -0.97682E-03 25552   0.478E-01    0.299E-01
DAV:  14    -0.329677912183E+03    0.30749E-01   -0.86023E-03 25776   0.658E-01    0.234E-01
DAV:  15    -0.329664317796E+03    0.13594E-01   -0.15938E-02 25080   0.531E-01    0.128E-01
DAV:  16    -0.329648783892E+03    0.15534E-01   -0.59281E-03 24112   0.392E-01    0.130E-01
DAV:  17    -0.329636919775E+03    0.11864E-01   -0.45148E-03 22120   0.350E-01    0.126E-01
DAV:  18    -0.329632380145E+03    0.45396E-02   -0.50643E-03 21928   0.270E-01    0.114E-01
DAV:  19    -0.329622411347E+03    0.99688E-02   -0.17005E-03 23720   0.314E-01    0.928E-02
DAV:  20    -0.329615760537E+03    0.66508E-02   -0.30163E-03 20288   0.272E-01    0.777E-02
DAV:  21    -0.329611354838E+03    0.44057E-02   -0.25968E-03 19816   0.242E-01    0.643E-02
DAV:  22    -0.329608471195E+03    0.28836E-02   -0.18750E-03 20024   0.254E-01    0.421E-02
DAV:  23    -0.329607487575E+03    0.98362E-03   -0.28725E-03 17664   0.200E-01    0.359E-02
DAV:  24    -0.329607590094E+03   -0.10252E-03   -0.32030E-03 17688   0.109E-01    0.327E-02
DAV:  25    -0.329607639912E+03   -0.49818E-04   -0.62313E-04 16976   0.512E-02    0.338E-02
DAV:  26    -0.329607633898E+03    0.60143E-05   -0.16625E-05 14272   0.147E-02
   1 F= -.32960763E+03 E0= -.32959950E+03  d E =-.162669E-01
```

### The Fermi surface

Counting the electrons on the fine mesh at 300 K puts the Fermi level +22 meV from VASP's. The sheets are:

| Band | Share of the zone filled | States per eV and cell | Speed (10⁶ m/s) | Width (eV) |
| --- | --- | --- | --- | --- |
| 65 | 0.996 | 0.204 | 0.16 | 1.28 |
| 66 | 0.939 | 0.520 | 0.33 | 1.42 |
| 67 | 0.781 | 0.425 | 0.77 | 2.19 |
| 68 | 0.646 | 0.849 | 0.51 | 2.02 |
| 69 | 0.637 | 0.823 | 0.53 | 2.11 |

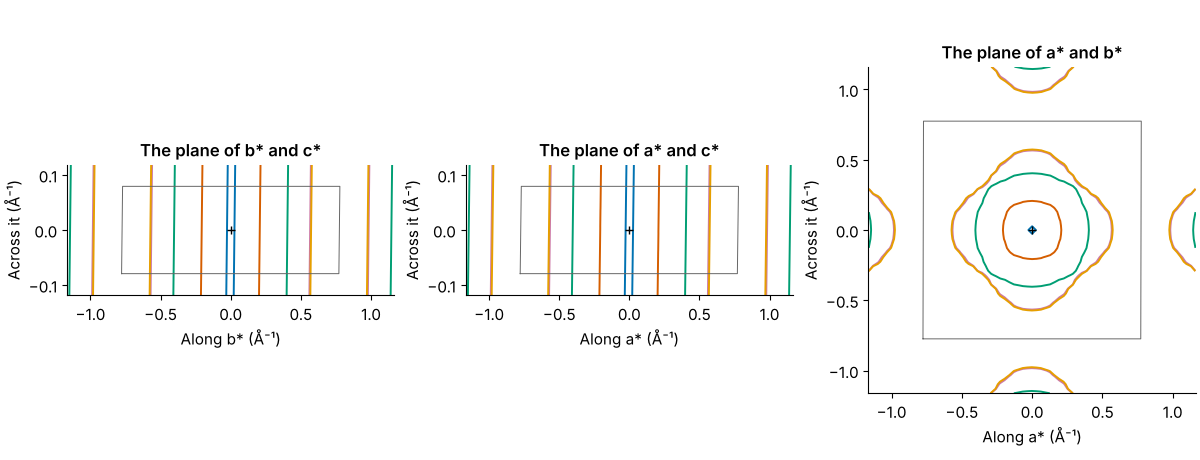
The Fermi surface of SiMo3H22 (S41), cut by three planes through Γ, which the cross marks. The grey outline is one cell of the reciprocal lattice, whose a*, b* and c* lie along the Cartesian directions (1.00, 0.00, 0.05), (0.00, 1.00, 0.04) and (0.00, 0.00, 1.00). A long, thin plane is stretched, so its two axes have different scales. Colours tell the bands apart.

### Conduction

With one time τ between collisions, σ/τ = e² ∑ vv (−∂f/∂E) over a unit volume. At 300 K, in 10¹⁹ S/(m s), it is:

```
    9.362     0.004     0.000
    0.004     9.372     0.002
    0.000     0.002     0.000
```

Each principal value gives a plasma energy ħ√(σ/τε₀). With one free path λ instead, σ/λ is the same sum with each term over its speed. In 10¹⁴ S/m² it is:

```
    1.709     0.001     0.000
    0.001     1.711     0.000
    0.000     0.000     0.000
```

5 bands cross the Fermi level, with 0.055 states per eV and atom and a root mean square speed of 0.52×10⁶ m/s. The unscreened plasma energies along the principal axes are under 0.01, 2.1 and 2.1 eV. The product of the resistivity and the free path is 88×10⁻¹⁶ Ω m², the inverse of the mean σ/λ, which is for grains side by side.

| T (K) | Fermi level (meV) | States per eV and atom | σ/τ (S/(m s)) | σ/τ on the coarser mesh | S (μV/K) | S on the coarser mesh |
| --- | --- | --- | --- | --- | --- | --- |
| 300 | +22 | 0.0546 | 6.24×10¹⁹ | 6.09×10¹⁹ | +3.3 | +2.0 |
| 600 | +26 | 0.0567 | 6.25×10¹⁹ | 6.08×10¹⁹ | +5.0 | +2.3 |
| 900 | +31 | 0.0594 | 6.23×10¹⁹ | 6.06×10¹⁹ | +5.2 | +1.7 |

### Limits

The crystal conducts over twenty times worse along (0.00, 0.00, 1.00) than across it, so band transport hardly applies that way. Two bands touch within 0.1 eV of the Fermi level. The Fourier series rounds that crossing, which tends to make the density of states too high and the speeds too low. A mesh twice as coarse, on the same density, changes the mean σ/τ by 3%, and a Fourier series smooths the places where bands cross. Spin–orbit coupling is left out. The time between collisions wasn't calculated, since that needs the coupling to phonons, so no resistivity is predicted. One time for all carriers often gives a metal's Seebeck coefficient the wrong sign.
